# The statistical mechanics of Ag4B2OF8

The nominal charges in Ag4B2OF8 are Ag +1, B +3, O -2 and F -1. This works out the orderings within each of its polymorphs, which polymorph is lowest at each temperature, and whether it would split into other compounds. These energies come from a learned interatomic potential, not from DFT, and are for static structures at zero pressure. Heights are in meV per atom above the lowest state that the search found. A structure is given by its space group, its conventional cell in Å and degrees, and one atom of each site, with its Wyckoff position and fractional coordinates. Wave vectors and meshes refer to the primitive cell that was calculated, which isn't always the one printed. An atom's neighbours are those within 1.2 times the distance of its nearest, with each distance scaled by the two atoms' covalent radii, and any within the sum of those radii.

## Exchanges

The energy in eV to exchange two atoms and relax, from the cheapest to the dearest exchange tried:
In S1, in a cell of 60 atoms: B with Ag, 3.41 to 9.13; O with F, 0.91 to 1.71.
In S2, in a cell of 60 atoms: B with Ag, 2.55 to 10.49; O with F, 0.77 to 1.71.
In S3, in a cell of 60 atoms: B with Ag, 1.52 to 10.56; O with F, 0.87 to 2.88.
In S4, in a cell of 60 atoms: B with Ag, 1.65 to 10.43; O with F, 0.76 to 1.67.
In S5, in a cell of 60 atoms: B with Ag, 1.78 to 10.36; O with F, 1.04 to 2.95.
In S6, in a cell of 60 atoms: B with Ag, 1.93 to 9.36; O with F, 0.76 to 2.78.
In S7, in a cell of 60 atoms: B with Ag, 1.94 to 10.45; O with F, 0.88 to 2.94.
In S8, in a cell of 60 atoms: B with Ag, 0.79 to 10.49; O with F, 0.70 to 1.90.
In S9, in a cell of 60 atoms: B with Ag, 1.21 to 9.33; O with F, 1.22 to 1.86.
In S10, in a cell of 60 atoms: B with Ag, 1.62 to 9.77; O with F, 0.85 to 2.50.
In S11, in a cell of 60 atoms: B with Ag, 0.34 to 9.78; O with F, 0.80 to 2.74.
In S12, in a cell of 60 atoms: B with Ag, 1.75 to 10.00; O with F, 0.87 to 3.04.

## Competing phases

101 phases of these elements were relaxed in the same potential. They are known or predicted structures, some with an element swapped. The lowest mixture of them with the composition Ag4B2OF8, by shares of the atoms, with formation energies in eV per atom:
0.2000 of Ag2O (Pn-3m), -0.0552
0.8000 of AgBF4 (Pnma), -2.4993
The mixture's formation energy is -2.0105 and that of the lowest state of Ag4B2OF8 is -1.9947 eV per atom, so the crystal lies 15.9 meV/atom above the mixture at 0 K, without zero-point energy. At 0 K in this potential, Ag4B2OF8 is unstable against decomposition into Ag2O and AgBF4. A competing phase that the list lacks would raise that height.

Other phases, with the space group that each started in, its formation energy in eV per atom and its height in meV per atom above that mixture's plane, which isn't unique, as the mixture has fewer phases than elements:
AgBOF2 (P21/c) -2.202, 0
O2 (P41212) -0.002, 0
O2 (C2/m) -0.001, +2
Ag2F (P-3m1) -0.715, +4
Ag3O (P-31m) -0.056, +6
Ag2O (Ibam) -0.036, +19
Ag3BO3 (R-3c) -1.000, +28
AgBO2 (Pbcn) -1.721, +36
Ag3B5O9 (P212121) -2.017, +40
AgF (Fm-3m) -0.996, +41
AgF (P21/m) -0.996, +42
AgO (P21/c) 0.000, +42
AgO (I41/a) 0.003, +45
Ag4F3 (Cm) -0.853, +48
AgB3O5 (Pna21) -2.268, +56
AgB3O5 (Pna21) -2.268, +57
Ag5B2F12 (P-1) -1.950, +61
Ag3F2 (C2/m) -0.785, +62
AgB2O4 (I-42d) -1.932, +65
Ag4O3 (I41/amd) 0.021, +68
AgB4O6F (C2) -2.416, +72
Ag2B8O13 (P21/c) -2.349, +74
Ag8OF6 (R-3) -0.766, +75
Ag6F5 (C2/m) -0.874, +76
Ag5F2 (C2/m) -0.547, +81
AgO (C2/c) 0.040, +82
AgO (Cccm) 0.040, +82
Ag (Fm-3m) 0.000, +82
Ag (P63/mmc) 0.001, +83
Ag (P63/mmc) 0.004, +86
Ag4O3 (P4/mmm) 0.040, +88
Ag6OF4 (Cc) -0.677, +92
Ag3BO3 (R32) -0.925, +102
AgOF (P-1) -0.588, +104
Ag5OF4 (I4/m) -0.725, +113
Ag3OF2 (Pnma) -0.591, +114
Ag2O (P-3m1) 0.062, +117
Ag4F3 (Amm2) -0.784, +117
Ag2OF2 (P-1) -0.711, +120
AgO2F (P21) -0.397, +123
B2O3 (Cmc21) -2.651, +127
AgO2F (C2/m) -0.390, +130
Ag3O4 (P21/c) 0.097, +133
B2O3 (P3121) -2.640, +138
Ag3F4 (I-42d) -1.030, +144
Ag5F6 (C2/m) -0.974, +150
Ag5F7 (P-1) -1.040, +156
Ag2BF6 (P1) -1.954, +164
Ag2O3 (Fdd2) 0.132, +166
BO2F3 (P21/c) -1.987, +168
Ag5OF5 (C2/m) -0.760, +184
BOF3 (P21/c) -2.383, +202
AgBF5 (P4/n) -2.214, +212
B4O5F2 (C2/m) -2.669, +219
Ag2F3 (R-3c) -1.008, +220
Ag3F4 (P63/m) -0.952, +222
Ag2OF3 (P-1) -0.794, +230
BF3 (P-1) -2.998, +232
BF3 (P21/c) -2.998, +232
Ag2O2F3 (P-1) -0.636, +242
AgO2F (C2221) -0.260, +260
Ag3F5 (C2/m) -1.012, +264
Ag5F8 (C2/m) -0.986, +272
AgF2 (Pbca) -1.061, +295
AgF2 (P21/c) -1.057, +298
Ag2F3 (R-3c) -0.922, +306
Ag6OF11 (P1) -0.910, +335
Ag3OF5 (P-1) -0.795, +339
Ag3OF5 (Pc) -0.772, +362
Ag3OF5 (P1) -0.770, +364
Ag2F5 (P-1) -0.960, +487
Ag3F8 (P21/c) -0.938, +533
BF4 (P-1) -2.388, +595
AgF3 (P6122) -0.856, +659
O2F (P1) 0.054, +720
AgF3 (R-3c) -0.761, +754
AgO2F6 (P-1) -0.305, +1033
OF (P1) 0.047, +1045
OF2 (Pnma) 0.077, +1406
OF3 (P1) 0.060, +1555
F2 (C2/c) 0.000, +1993
F2 (Cmce) 0.001, +1994
F2 (C2/m) 0.002, +1995
B6O (R-3m) -0.770, +5181
B36O5 (P-1) -0.641, +5455
B84O11 (P1) -0.605, +5534
B8O (P21/m) -0.577, +5595
B8O (Cm) -0.577, +5595
B8O (Pm) -0.577, +5595
B (R-3m) 0.000, +6943
B (Pnnm) 0.027, +6970
B (R-3m) 0.051, +6993
B (P42/nnm) 0.135, +7078

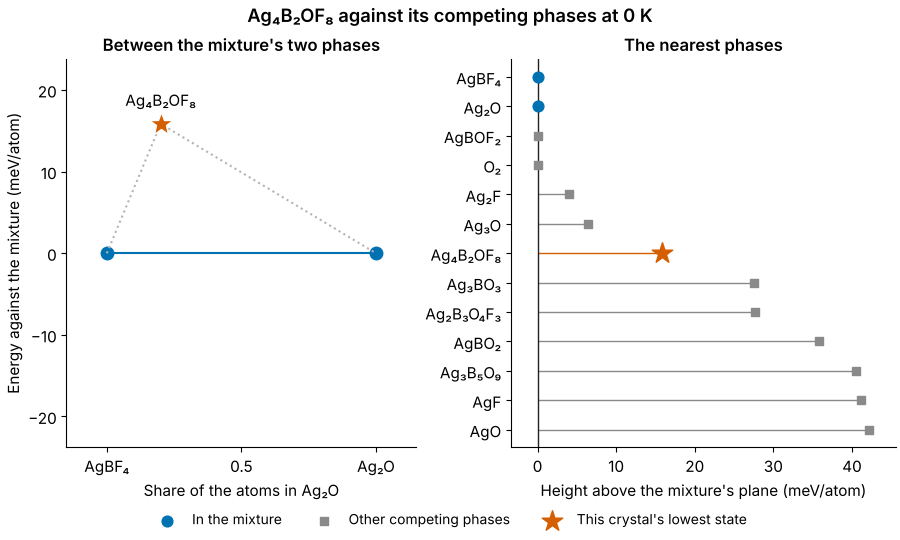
At 0 K the lowest state of Ag4B2OF8 lies 15.9 meV/atom above the lowest mixture of the competing phases that were tried, which by shares of the atoms is 80% AgBF4 and 20% Ag2O. On the right, the lowest form of each nearby phase is set against a plane through the mixture's energies. With fewer phases than elements that plane isn't unique, so the other phases' heights depend on its choice.

## The polymorphs against temperature

A polymorph is one ordered structure, or one framework with all its orderings, and states of nearly the same structure count as one. Its free energy is its static energy, with the free energy of its own orderings if it has any, plus harmonic vibrations, which for a framework are interpolated between those of up to three orderings. The symmetry copies of a framework's lowest ordering don't count as entropy in it. Polymorphs don't mix: at each temperature the crystal takes the one of lowest free energy. The harmonic estimate flatters floppy frameworks, above all when hot, and knows nothing of melting. Orderings are worked out for only a few frameworks at most, so any other polymorph has no entropy of mixing, and its free energy is an upper bound.

The polymorphs in order of free energy at 300 K, with the space group (at a tolerance of its own, so it can differ from the other tables') and the volume in Å³/atom of the lowest state, and the energy in meV per atom above the products: static, and then the free energy at 100, 300, 600 and 900 K:
S1, P21/m, 12.83: +15.8; +16.2, +21.8, +35.8, +97.8
S3, P21/m, 12.93: +16.7; +17.0, +22.4, +36.3, +98.1
S4, P21/m, 13.01: +17.4; +17.5, +22.9, +36.5, +98.0
S2, P21, 12.91: +15.9; +16.7, +23.2, +38.6, +101.9
S7, P-1, 13.15: +18.2; +18.2, +23.3, +36.4, +97.5
S5, Pm, 13.06: +18.0; +18.1, +23.3, +36.6, +98.0
S38, P1, 12.81: +21.6; +20.1, +23.5, +33.7, +91.8 (its lowest state is S34)
S10, P-1, 13.09: +19.0; +18.9, +23.6, +36.4, +97.1
S15, P21/m, 13.47: +20.2; +19.6, +23.9, +35.7, +95.4
S6, Cm, 12.97: +18.2; +18.5, +23.9, +37.6, +99.3
S14, Pm, 13.28: +20.0; +19.6, +24.1, +36.5, +96.7
S8, Cm, 13.13: +18.9; +19.0, +24.3, +37.7, +99.1
S47, P-1, 13.13: +22.6; +21.1, +24.6, +35.0, +93.4
S50, P21, 13.29: +22.8; +21.3, +24.7, +35.0, +93.2 (its lowest state is S48)
S12, Cm, 13.13: +19.1; +19.4, +24.8, +38.6, +100.4
S11, Pm, 12.78: +19.1; +19.5, +25.2, +39.4, +101.6
S62, P-1, 13.11: +23.6; +22.2, +25.5, +35.7, +93.9
S66, P21/c, 13.04: +24.0; +22.4, +25.7, +35.9, +94.0
S9, Cm, 12.78: +18.9; +19.6, +25.8, +40.8, +103.7
S73, P1, 13.30: +24.6; +23.0, +26.0, +35.7, +93.4
S78, P1, 13.16: +24.8; +23.2, +26.3, +36.2, +94.0
S74, P1, 13.17: +24.6; +23.2, +26.5, +36.7, +94.9
S79, P1, 13.22: +24.8; +23.4, +26.7, +36.9, +95.0
S108, P1, 13.14: +26.2; +24.5, +27.4, +37.0, +94.4
S189, P213, 13.42: +29.2; +26.6, +27.7, +34.6, +89.4 (soft modes, so its free energy is rough)
S135, P21212, 13.31: +26.9; +25.3, +28.3, +37.7, +94.9 (its lowest state is S123)
S77, Cc, 13.14: +24.7; +24.4, +29.1, +41.6, +102.1
S102, C2/m, 13.17: +26.0; +24.7, +29.5, +41.6, +101.5
S307, P1, 13.41: +31.8; +29.6, +31.2, +39.0, +94.6 (soft modes, so its free energy is rough)
S476, C2/c, 12.87: +35.6; +33.7, +35.9, +44.6, +101.2 (vibrations borrowed from the most alike state; soft modes, so its free energy is rough)

Would Ag4B2OF8 split into other compounds? At each temperature in K, its lowest polymorph, that polymorph's free energy in meV per atom above the products', so that it splits where this is positive, and the reaction:
0 (static): S1, +15.9; Ag4B2OF8 → Ag2O + 2 AgBF4
100: S1, +16.2; 4 Ag4B2OF8 → 4 Ag2F + 6 AgBF4 + 2 AgBOF2 + O2 (gas)
200: S1, +18.9; 4 Ag4B2OF8 → 4 Ag2F + 6 AgBF4 + 2 AgBOF2 + O2 (gas)
300: S1, +21.8; 4 Ag4B2OF8 → 4 Ag2F + 6 AgBF4 + 2 AgBOF2 + O2 (gas)
450: S38, +27.1; 2 Ag4B2OF8 → 4 AgBF4 + 4 Ag + O2 (gas)
600: S38, +33.7; 2 Ag4B2OF8 → 4 AgBF4 + 4 Ag + O2 (gas)
750: S189, +55.0; 2 Ag4B2OF8 → 4 Ag2F + O2 (gas) + 4 BF3 (gas)
900: S189, +89.4; 2 Ag4B2OF8 → 4 Ag2F + O2 (gas) + 4 BF3 (gas)

In this potential, at 100, 200 and 300 K Ag4B2OF8 is unstable, and would split into Ag2F, AgBF4, AgBOF2 and O2 gas; at 450 and 600 K it is unstable, and would split into Ag, AgBF4 and O2 gas; at 750 and 900 K it is unstable, and would split into Ag2F, BF3 gas and O2 gas. The products are the lowest mixture of the competing phases at each temperature, as ordered harmonic solids or ideal gases at 1 bar. There are no liquids, so a temperature at which a gas appears is rough. They form no solid solutions, which flatters a hot crystal. Nothing here says how fast it would split. Ag2O had over 1% of imaginary modes in a small supercell, which were counted as real, so the products' free energy is rough.

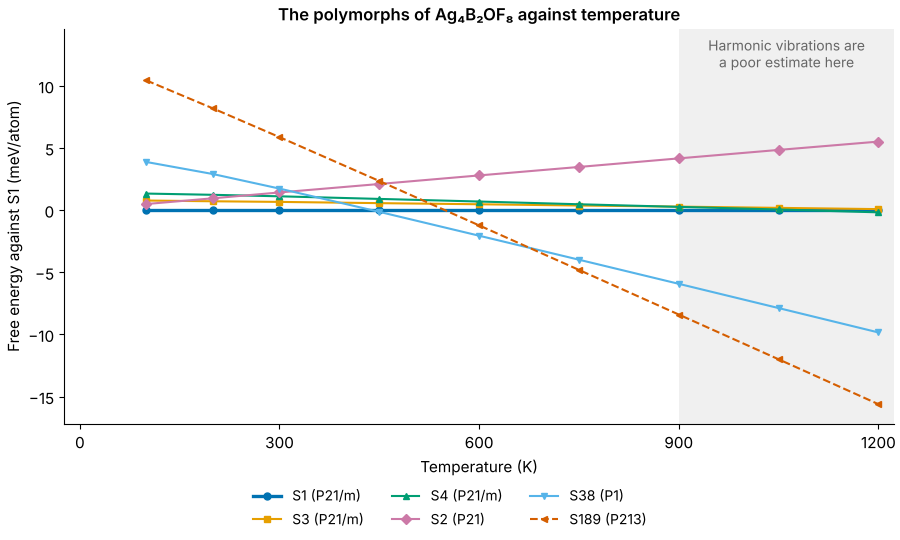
The free energies of the 6 polymorphs that come nearest to the lowest at some temperature up to 900 K, each with harmonic vibrations and any orderings of its own. The lowest is S1 from 100 to 300 K, S38 from 450 to 600 K and S189 from 750 to 900 K. The next is S3 at 300 K, 0.7 meV/atom higher, and S38 at 900 K, 2.5 meV/atom higher. Dashed lines are rough: S189 owes much to soft modes, where the harmonic estimate is poor.

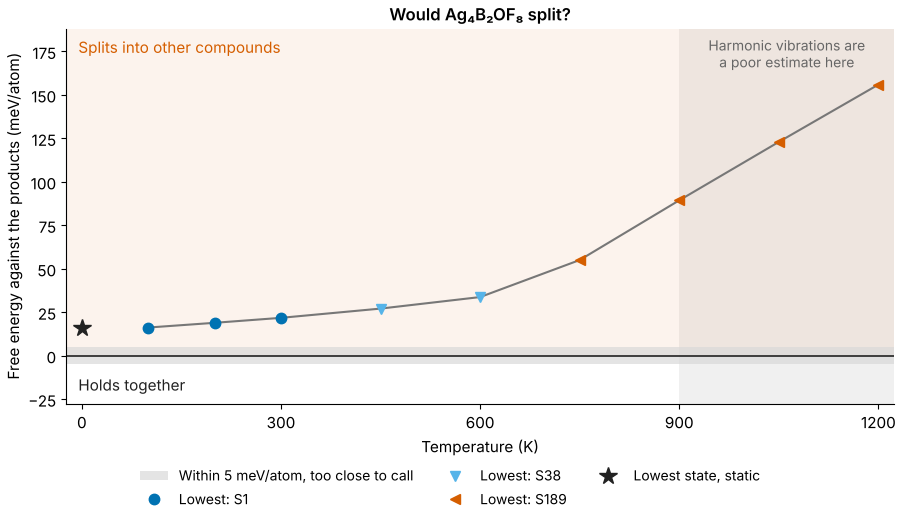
The free energy of the lowest polymorph against the lowest products at each temperature, in the learned potential with harmonic vibrations on both sides. It lies at +21.8 meV/atom at 300 K and +89.4 at 900 K. S189 owes much to soft modes, where the harmonic estimate is poor. The products are Ag2F, AgBF4, AgBOF2 and O2 gas at 300 K, and Ag2F, BF3 gas and O2 gas at 900 K. They form no solid solutions, and nothing is allowed to melt.
